# Adsorption of small molecules: KRbTlV3Cl9, polymorph S1289

The nominal charges in KRbTlV3Cl9 are K +1, Rb +1, Tl +1, V +2 and Cl -1.

## Set-up

The slabs are cut from polymorph S1289, as DFT relaxed it. Its indices are those of the surface energies.

The adsorption energy is E = E_both − E_slab − E_molecule, which is negative where the molecule binds. It bears on how the crystal takes to air, and on its use as a sensor or a catalyst.

The face is (001), on its best cut. It is the upper side of the (001) slab, whose other side differs and isn't searched. It is in a slab of 60 atoms whose surface cell is 9.49 by 11.32 Å at 66.6°, with one molecule in it. The sites are searched in PET-MAD, an open machine-learned potential trained on r²SCAN, with the D3 dispersion correction added. In each try the molecule is turned at random, lowered at a random place until it touches, and relaxed together with 3 of the slab's atoms. Those over 4 Å under the top are held. So are the magnetic atoms and their nearest neighbours, out to 1.15 times each one's shortest distance, where PET-OMat had relaxed them, since PET-MAD has no spin. Any binding to them is therefore unsure, in either direction. Water is also started split, as OH and H. A molecule counts as split if its own bonds have changed. After each try the molecule is taken away and the face relaxed again. If that lies over 0.05 eV under the clean face, the molecule has also set off a change of the face, and E_slab is the changed face's energy. A try doesn't count if it gains over 6 eV, if it only swaps an H with the slab, or if the molecule or a piece of it ends over 4.5 Å from the slab.

## The search

PET-MAD returned −279.1562 eV for the clean slab, and the following for the molecules alone.

| Molecule | Energy (eV) | Bonds (Å) |
| --- | --- | --- |
| H₂O | −15.3019 | O–H 0.96, O–H 0.96 |
| CO₂ | −24.7570 | C–O 1.16, C–O 1.16 |
| CO | −16.0395 | O–C 1.13 |
| NH₃ | −20.7768 | N–H 1.01, N–H 1.01, N–H 1.01 |

### H₂O

The contacts are the shortest distance from each of the molecule's elements to the slab, and name the molecule's atom first. The height is its mean above the face's outermost atom.

| Started | Ended | Energy (eV) | E_slab (eV) | Adsorption energy (eV) | Its bonds (Å) | Closest contacts (Å) | Height (Å) | Face's largest move (Å) | Counts |
| --- | --- | --- | --- | --- | --- | --- | --- | --- | --- |
| split | whole | −295.2231 | −279.1562 | −0.765 | O–H 0.96, O–H 0.97 | H–Cl 2.37, O–K 2.82 | 0.69 | 0.09 | yes |
| whole | whole | −295.2223 | −279.1562 | −0.764 | O–H 0.96, O–H 0.97 | H–Cl 2.35, O–K 2.80 | 0.64 | 0.09 | yes |
| split | whole | −295.2221 | −279.1562 | −0.764 | O–H 0.96, O–H 0.97 | H–Cl 2.37, O–K 2.82 | 0.70 | 0.10 | yes |
| whole | whole | −295.2212 | −279.1562 | −0.763 | O–H 0.96, O–H 0.97 | H–Cl 2.33, O–K 2.82 | 0.63 | 0.09 | yes |
| whole | whole | −295.1373 | −279.1562 | −0.679 | O–H 0.96, O–H 0.97 | H–Cl 2.29, O–K 2.86 | 1.89 | 0.10 | yes |
| split | whole | −295.1366 | −279.1562 | −0.678 | O–H 0.96, O–H 0.97 | H–Cl 2.28, O–K 2.86 | 1.93 | 0.12 | yes |
| whole | whole | −295.1101 | −279.1562 | −0.652 | O–H 0.96, O–H 0.96 | O–K 2.84, H–K 3.34 | 1.62 | 0.07 | yes |
| whole | whole | −295.0698 | −279.1562 | −0.612 | O–H 0.96, O–H 0.96 | H–Cl 2.62, O–Rb 2.89 | 1.32 | 0.13 | yes |
| whole | whole | −295.0595 | −279.1562 | −0.601 | O–H 0.96, O–H 0.96 | H–Cl 2.59, O–Rb 2.87 | 1.45 | 0.11 | yes |
| whole | whole | −295.0331 | −279.1562 | −0.575 | O–H 0.96, O–H 0.97 | H–Cl 2.40, O–K 2.75 | 2.05 | 0.08 | yes |
| whole | whole | −295.0101 | −279.1562 | −0.552 | O–H 0.96, O–H 0.97 | H–Cl 2.42, O–Rb 2.89 | 2.28 | 0.10 | yes |
| whole | whole | −295.0068 | −279.1562 | −0.549 | O–H 0.96, O–H 0.97 | H–Cl 2.35, O–Rb 2.88 | 2.39 | 0.10 | yes |
| whole | whole | −295.0042 | −279.1562 | −0.546 | O–H 0.96, O–H 0.96 | O–K 2.70, H–K 3.27 | 2.09 | 0.04 | yes |
| whole | whole | −294.9796 | −279.1562 | −0.521 | O–H 0.96, O–H 0.96 | O–Rb 2.89, H–Rb 3.48 | 2.39 | 0.05 | yes |
| split | whole | −294.9444 | −279.1562 | −0.486 | O–H 0.96, O–H 0.97 | H–Cl 2.45, O–Rb 2.90 | 2.16 | 0.14 | yes |
| whole | whole | −294.8624 | −279.1562 | −0.404 | O–H 0.96, O–H 0.97 | H–Cl 2.46, O–Tl 2.84 | 2.40 | 0.13 | yes |
| split | whole | −294.8614 | −279.1562 | −0.403 | O–H 0.96, O–H 0.97 | H–Cl 2.48, O–Tl 2.86 | 2.44 | 0.15 | yes |
| whole | whole | −294.8496 | −279.1562 | −0.391 | O–H 0.96, O–H 0.96 | H–Cl 2.55, O–Tl 2.82 | 2.25 | 0.16 | yes |
| whole | whole | −294.6531 | −279.1562 | −0.195 | O–H 0.96, O–H 0.96 | H–Cl 2.33, O–Cl 3.28 | 2.08 | 0.06 | yes |
| split | split | −293.0802 | −279.1562 | 1.378 | O–H 0.96 | H–Cl 1.32, O–Tl 2.22 | 0.60 | 1.94 | yes |
| split | split | −293.0304 | −279.1562 | 1.428 | O–H 0.96 | H–V 1.54, O–K 2.44 | 0.27 | 0.48 | yes |
| split | split | −292.6304 | −279.1562 | 1.828 | O–H 0.96 | H–Tl 1.90, O–Tl 2.24 | 0.41 | 1.89 | yes |
| split | split | −292.4516 | −279.1562 | 2.007 | O–H 0.96 | H–Tl 1.69, O–Tl 2.05 | 0.99 | 0.81 | yes |
| split | split | −292.2040 | −279.1562 | 2.254 | O–H 1.04 | H–Cl 1.47, O–Tl 2.31 | 0.29 | 0.60 | yes, though still falling |
| split | split | −292.2029 | −279.1562 | 2.255 | O–H 0.96 | O–Tl 2.22, H–K 2.46 | 1.19 | 0.96 | yes |
| split | split | −292.1946 | −279.1562 | 2.264 | O–H 0.96 | O–Tl 2.21, H–K 2.43 | 0.63 | 1.09 | yes |
| split | whole | −291.7439 | −279.1562 | 2.714 | O–H 1.02, O–H 1.03 | O–Rb 2.20, H–Rb 2.32 | 0.89 | 0.90 | yes, though still falling |
| split | split | −289.0252 | −279.1562 | 5.433 | O–H 0.97 | H–Cl 1.34, O–Cl 2.00 | −0.19 | 0.58 | yes |

### CO₂

| Started | Ended | Energy (eV) | E_slab (eV) | Adsorption energy (eV) | Its bonds (Å) | Closest contacts (Å) | Height (Å) | Face's largest move (Å) | Counts |
| --- | --- | --- | --- | --- | --- | --- | --- | --- | --- |
| whole | whole | −304.4732 | −279.1562 | −0.560 | C–O 1.16, C–O 1.17 | O–Rb 3.05, C–Cl 3.91 | 2.20 | 0.08 | yes |
| whole | whole | −304.4630 | −279.1562 | −0.550 | C–O 1.16, C–O 1.17 | O–Rb 3.11, C–Cl 3.94 | 2.30 | 0.10 | yes |
| whole | whole | −304.4342 | −279.1562 | −0.521 | C–O 1.15, C–O 1.17 | O–K 2.88, C–Cl 3.24 | 1.53 | 0.10 | yes |
| whole | whole | −304.4144 | −279.1562 | −0.501 | C–O 1.16, C–O 1.17 | O–K 2.88, C–Cl 3.48 | 1.85 | 0.06 | yes |
| whole | whole | −304.4110 | −279.1562 | −0.498 | C–O 1.15, C–O 1.17 | O–K 2.90, C–Cl 3.44 | 1.85 | 0.07 | yes |
| whole | whole | −304.4109 | −279.1562 | −0.498 | C–O 1.15, C–O 1.17 | O–K 2.91, C–Cl 3.36 | 2.74 | 0.05 | yes |
| whole | whole | −304.4106 | −279.1562 | −0.497 | C–O 1.16, C–O 1.17 | O–Cl 3.44, C–Cl 3.62 | 2.27 | 0.13 | yes, though still falling |
| whole | whole | −304.3964 | −279.1562 | −0.483 | C–O 1.16, C–O 1.17 | O–Rb 3.08, C–Cl 3.41 | 3.08 | 0.07 | yes |
| whole | whole | −304.3943 | −279.1562 | −0.481 | C–O 1.15, C–O 1.17 | O–K 3.03, C–Cl 3.51 | 2.63 | 0.05 | yes |
| whole | whole | −304.3938 | −279.1562 | −0.481 | C–O 1.16, C–O 1.17 | O–K 2.91, C–Tl 3.76 | 2.47 | 0.05 | yes |
| whole | whole | −304.3594 | −279.1562 | −0.446 | C–O 1.16, C–O 1.17 | O–Rb 3.07, C–Tl 3.90 | 2.95 | 0.05 | yes |
| whole | whole | −304.3534 | −279.1562 | −0.440 | C–O 1.16, C–O 1.17 | O–Rb 3.06, C–Rb 4.00 | 3.34 | 0.04 | yes |
| whole | whole | −304.3401 | −279.1562 | −0.427 | C–O 1.16, C–O 1.16 | C–Cl 3.18, O–Cl 3.30 | 2.58 | 0.10 | yes |
| whole | whole | −304.3338 | −279.1562 | −0.421 | C–O 1.16, C–O 1.17 | C–Cl 3.19, O–Cl 3.29 | 2.70 | 0.10 | yes |

### CO

| Started | Ended | Energy (eV) | E_slab (eV) | Adsorption energy (eV) | Its bonds (Å) | Closest contacts (Å) | Height (Å) | Face's largest move (Å) | Counts |
| --- | --- | --- | --- | --- | --- | --- | --- | --- | --- |
| whole | whole | −295.4809 | −279.1562 | −0.285 | O–C 1.12 | C–K 3.12, O–Cl 3.75 | 1.39 | 0.03 | yes |
| whole | whole | −295.4590 | −279.1562 | −0.263 | O–C 1.12 | C–Rb 3.31, O–Cl 3.70 | 1.68 | 0.04 | yes |
| whole | whole | −295.4515 | −279.1562 | −0.256 | O–C 1.12 | C–Rb 3.35, O–Cl 3.46 | 1.73 | 0.03 | yes |
| whole | whole | −295.4273 | −279.1562 | −0.232 | O–C 1.13 | C–K 3.18, O–Tl 4.00 | 2.57 | 0.04 | yes |
| whole | whole | −295.4126 | −279.1562 | −0.217 | O–C 1.12 | C–Rb 3.33, O–Cl 3.69 | 1.60 | 0.03 | yes |
| whole | whole | −295.3887 | −279.1562 | −0.193 | O–C 1.13 | C–Tl 3.36, O–Rb 3.54 | 2.52 | 0.04 | yes |
| whole | whole | −295.3857 | −279.1562 | −0.190 | O–C 1.13 | C–Rb 3.29, O–K 3.80 | 2.12 | 0.04 | yes |
| whole | whole | −295.3450 | −279.1562 | −0.149 | O–C 1.13 | O–K 3.26, C–Cl 3.54 | 1.77 | 0.03 | yes |
| whole | whole | −295.3122 | −279.1562 | −0.117 | O–C 1.13 | C–Cl 3.79, O–Cl 3.89 | 3.40 | 0.03 | yes |
| whole | whole | −295.3093 | −279.1562 | −0.114 | O–C 1.13 | C–Cl 3.48, O–Cl 3.62 | 2.83 | 0.02 | yes |
| whole | whole | −295.3077 | −279.1562 | −0.112 | O–C 1.13 | C–Cl 3.53, O–Cl 3.66 | 3.25 | 0.02 | yes |
| whole | whole | −295.3074 | −279.1562 | −0.112 | O–C 1.13 | C–Cl 3.51, O–Cl 3.87 | 2.77 | 0.05 | yes |
| whole | whole | −295.2992 | −279.1562 | −0.104 | O–C 1.13 | C–Cl 3.51, O–Cl 3.83 | 3.15 | 0.02 | yes |
| whole | whole | −295.2747 | −279.1562 | −0.079 | O–C 1.13 | O–Rb 3.61, C–Rb 4.71 | 3.53 | 0.03 | yes |

### NH₃

| Started | Ended | Energy (eV) | E_slab (eV) | Adsorption energy (eV) | Its bonds (Å) | Closest contacts (Å) | Height (Å) | Face's largest move (Å) | Counts |
| --- | --- | --- | --- | --- | --- | --- | --- | --- | --- |
| whole | whole | −300.6083 | −279.1562 | −0.675 | N–H 1.01, N–H 1.02, N–H 1.02 | H–Cl 2.50, N–Rb 3.19 | 1.15 | 0.13 | yes |
| whole | whole | −300.6043 | −279.1562 | −0.671 | N–H 1.01, N–H 1.02, N–H 1.02 | H–Cl 2.53, N–Rb 3.16 | 1.15 | 0.14 | yes |
| whole | whole | −300.5612 | −279.1562 | −0.628 | N–H 1.01, N–H 1.01, N–H 1.02 | H–Cl 2.66, N–Rb 3.09 | 1.23 | 0.16 | yes |
| whole | whole | −300.5557 | −279.1562 | −0.623 | N–H 1.01, N–H 1.01, N–H 1.01 | N–K 2.92, H–Cl 2.95 | 1.46 | 0.12 | yes |
| whole | whole | −300.5435 | −279.1562 | −0.610 | N–H 1.01, N–H 1.01, N–H 1.02 | H–Cl 2.75, N–Rb 3.06 | 1.48 | 0.13 | yes |
| whole | whole | −300.5150 | −279.1562 | −0.582 | N–H 1.01, N–H 1.01, N–H 1.02 | H–Cl 2.74, N–K 2.89 | 1.68 | 0.10 | yes |
| whole | whole | −300.4660 | −279.1562 | −0.533 | N–H 1.01, N–H 1.01, N–H 1.01 | N–K 2.90, H–K 3.24 | 2.18 | 0.08 | yes |
| whole | whole | −300.4329 | −279.1562 | −0.500 | N–H 1.01, N–H 1.01, N–H 1.02 | H–Cl 2.56, N–Rb 2.99 | 2.58 | 0.13 | yes |
| whole | whole | −300.4220 | −279.1562 | −0.489 | N–H 1.01, N–H 1.01, N–H 1.01 | N–Rb 3.06, H–Cl 3.17 | 2.51 | 0.08 | yes |
| whole | whole | −300.4207 | −279.1562 | −0.488 | N–H 1.01, N–H 1.01, N–H 1.01 | N–Rb 3.08, H–Cl 3.20 | 2.51 | 0.08 | yes |
| whole | whole | −300.4106 | −279.1562 | −0.478 | N–H 1.01, N–H 1.01, N–H 1.02 | H–Cl 2.90, N–Rb 3.05 | 2.68 | 0.10 | yes |
| whole | whole | −300.4003 | −279.1562 | −0.467 | N–H 1.01, N–H 1.01, N–H 1.01 | N–Tl 2.76, H–Cl 2.79 | 2.74 | 0.42 | yes |
| whole | whole | −300.3921 | −279.1562 | −0.459 | N–H 1.01, N–H 1.01, N–H 1.01 | N–Tl 2.74, H–Cl 2.92 | 2.57 | 0.66 | yes |
| whole | whole | −300.3596 | −279.1562 | −0.427 | N–H 1.01, N–H 1.01, N–H 1.01 | H–Cl 2.83, N–Tl 2.85 | 2.78 | 0.28 | yes |

For the most strongly bound try, H₂O, E = −295.2231 − (−279.1562) − (−15.3019) = −0.765 eV. The whole search took 6 minutes on a machine with 60 CPU cores.

## Result

| Molecule | PET-MAD (eV) | Closest contacts (Å) |
| --- | --- | --- |
| H₂O | −0.76 | H–Cl 2.37, O–K 2.82 |
| NH₃ | −0.68 | H–Cl 2.50, N–Rb 3.19 |
| CO₂ | −0.56 | O–Rb 3.05, C–Cl 3.91 |
| CO | −0.29 | C–K 3.12, O–Cl 3.75 |
| H₂O, split | 1.38 | H–Cl 1.32, O–Tl 2.22 |

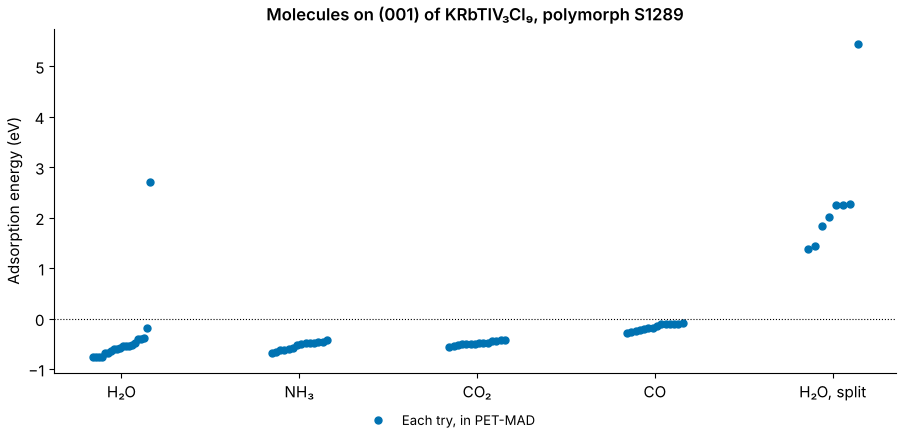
The adsorption energy at the end of each try that counts. Below zero the molecule is bound.

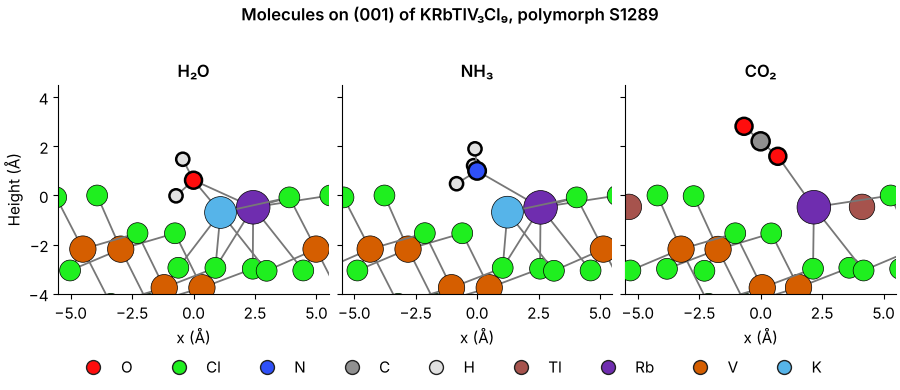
The geometries of the most strongly bound molecules in PET-MAD, seen along y, with a slice of the slab 7.2 Å deep. The molecule's atoms have heavy outlines and are drawn in front, and heights are from the face's outermost atom, which can lie outside the slice.

## Limits

These are static energies at 0 K for one molecule in each cell, with no zero-point energy or entropy. No barrier to splitting was calculated, and a search from random starts can miss the lowest site. Molecules with a spin, such as O₂, were left out, as PET-MAD has none. CO₂ was only started straight, and its lowest try stayed nearly so. Bent and bonded to the face, it might bind far more strongly. Under H₂O, split, an atom of the face moves 1.9 Å. Spin–orbit coupling is left out, though it is strong in Tl. No try has a value in DFT, so these have no error bar.

## Warnings and later runs

These are from the report's output for this calculation, and apply here too.

PET-MAD usually overbinds CO₂. On other faces, DFT bound it more weakly in 95% of 257 checks, by a median of 0.15 eV, or 28%.
